# The orderings of Na2Cu4TeCl8 on framework F2

The nominal charges in Na2Cu4TeCl8 are Na +1, Cu +2, Te -2 and Cl -1. This lists ways in which its elements can be arranged on one framework, each relaxed, atoms and cell together. These energies come from a learned interatomic potential, not from DFT, and are for static structures at zero pressure.

Framework F2 was taken from state S10. In its cell of 30 atoms, Na and Cu share sites, which gives 495 arrangements. With the shared sites taken as alike it has space group P1, and 1 symmetry operations map the cell on itself. Symmetry leaves 495 distinct ones, and all were relaxed. In 398 the atoms left the framework as they relaxed.

The mean cell, in Å and degrees: a 8.605, b 10.045, c 10.207, α 92.0, β 116.3, γ 113.5
Its other atoms, in fractional coordinates:
Te 0.046 0.371 0.283
Te 0.052 0.887 0.765
Cl 0.080 0.636 0.720
Cl 0.996 0.109 0.797
Cl 0.472 0.964 0.408
Cl 0.574 0.887 0.083
Cl 0.513 0.738 0.680
Cl 0.002 0.818 0.998
Cl 0.119 0.477 0.058
Cl 0.617 0.653 0.364
Cl 0.089 0.137 0.240
Cl 0.973 0.594 0.309
Cl 0.492 0.486 0.936
Cl 0.591 0.398 0.602
Cl 0.497 0.229 0.180
Cl 0.981 0.290 0.486
Cl 0.101 0.965 0.546
Cl 0.643 0.155 0.857
The shared sites:
1 0.756 0.470 0.461
2 0.773 0.985 0.366
3 0.773 0.980 0.944
4 0.787 0.472 0.894
5 0.268 0.319 0.032
6 0.487 0.635 0.115
7 0.420 0.541 0.478
8 0.285 0.003 0.185
9 0.286 0.774 0.480
10 0.458 0.123 0.577
11 0.442 0.062 0.965
12 0.360 0.618 0.812

Each line gives the elements on the shared sites in that order, the space group before relaxing if it isn't P1, the number of arrangements that symmetry makes the same as this one, the relaxed volume in Å³/atom, and the energy in meV per atom above the lowest state of Na2Cu4TeCl8 that the search found. These are the 100 lowest of the 495, in no order.

Cu Na Cu Na Cu Na Cu Na Cu Cu Cu Cu, ×1, 22.51, +20.0
Na Na Cu Na Cu Cu Cu Cu Cu Na Cu Cu, ×1, 22.96, +15.9
Cu Na Na Na Cu Cu Cu Cu Cu Cu Cu Na, ×1, 22.77, +19.9, left the framework
Na Cu Cu Cu Cu Cu Na Cu Cu Na Na Cu, ×1, 23.34, +26.1, left the framework
Na Cu Cu Cu Cu Na Cu Cu Cu Na Cu Na, ×1, 22.35, +22.6, left the framework
Na Na Cu Cu Cu Na Cu Cu Na Cu Cu Cu, ×1, 24.18, +26.6, left the framework
Cu Na Na Cu Na Na Cu Cu Cu Cu Cu Cu, ×1, 23.28, +26.8, left the framework
Na Cu Cu Na Na Cu Cu Cu Cu Na Cu Cu, ×1, 23.50, +27.8
Na Cu Cu Na Cu Cu Cu Cu Na Cu Cu Na, ×1, 23.25, +25.0, left the framework
Cu Cu Na Na Na Cu Cu Cu Cu Cu Cu Na, ×1, 23.67, +28.0, left the framework
Na Cu Na Na Cu Cu Cu Na Cu Cu Cu Cu, ×1, 22.69, +21.4
Cu Cu Cu Na Na Cu Cu Na Na Cu Cu Cu, ×1, 23.06, +23.1, left the framework
Cu Na Na Cu Na Cu Cu Cu Na Cu Cu Cu, ×1, 24.07, +23.9
Cu Na Cu Na Cu Cu Cu Na Na Cu Cu Cu, ×1, 23.00, +24.2, left the framework
Cu Cu Na Cu Cu Cu Na Cu Cu Na Cu Na, ×1, 22.81, +21.7, left the framework
Cu Na Cu Na Na Cu Cu Cu Cu Cu Cu Na, ×1, 22.79, +20.0, left the framework
Cu Na Cu Na Cu Cu Cu Cu Na Na Cu Cu, ×1, 23.50, +24.8
Cu Cu Cu Cu Cu Na Cu Cu Na Na Cu Na, ×1, 23.17, +23.2, left the framework
Cu Cu Na Cu Cu Cu Cu Na Na Na Cu Cu, ×1, 23.40, +23.3, left the framework
Na Cu Cu Cu Na Cu Cu Na Cu Na Cu Cu, ×1, 22.87, +18.4, left the framework
Na Cu Na Cu Cu Na Cu Cu Na Cu Cu Cu, ×1, 23.14, +20.0, left the framework
Cu Na Na Cu Cu Cu Cu Na Cu Cu Cu Na, ×1, 22.88, +25.9, left the framework
Na Cu Na Na Cu Cu Cu Cu Cu Na Cu Cu, ×1, 23.04, +14.7
Cu Cu Cu Na Na Cu Cu Cu Na Na Cu Cu, ×1, 23.50, +24.5, left the framework
Cu Cu Na Na Cu Cu Cu Na Na Cu Cu Cu, ×1, 23.11, +25.9, left the framework
Na Cu Cu Na Na Cu Cu Na Cu Cu Cu Cu, ×1, 23.26, +27.7, left the framework
Na Na Na Cu Cu Cu Na Cu Cu Cu Cu Cu, ×1, 23.77, +27.3, left the framework
Na Na Na Cu Na Cu Cu Cu Cu Cu Cu Cu, ×1, 22.98, +15.0, left the framework
Cu Na Cu Na Cu Na Cu Cu Cu Na Cu Cu, ×1, 23.55, +27.9
Cu Cu Cu Cu Na Cu Na Cu Cu Na Cu Na, ×1, 22.65, +24.1, left the framework
Na Na Cu Na Cu Cu Cu Na Cu Cu Cu Cu, ×1, 22.76, +17.8
Na Na Na Cu Cu Cu Cu Cu Na Cu Cu Cu, ×1, 23.08, +19.4
Cu Na Na Na Cu Cu Cu Na Cu Cu Cu Cu, ×1, 22.89, +20.0
Na Cu Na Cu Na Cu Cu Cu Na Cu Cu Cu, ×1, 23.58, +24.7
Na Cu Cu Cu Na Cu Cu Na Cu Cu Cu Na, ×1, 22.75, +27.9, left the framework
Na Cu Na Cu Na Na Cu Cu Cu Cu Cu Cu, ×1, 23.27, +17.8, left the framework
Cu Cu Cu Na Na Cu Cu Cu Na Cu Cu Na, ×1, 23.82, +27.3, left the framework
Na Cu Na Na Cu Cu Cu Cu Cu Cu Cu Na, ×1, 22.51, +19.1, left the framework
Na Na Cu Cu Cu Cu Cu Na Cu Cu Cu Na, ×1, 22.28, +22.3, left the framework
Cu Na Cu Cu Na Na Cu Cu Na Cu Cu Cu, ×1, 23.50, +23.8, left the framework
Na Na Na Cu Cu Na Cu Cu Cu Cu Cu Cu, ×1, 23.30, +19.3
Cu Na Cu Cu Cu Na Cu Na Cu Cu Cu Na, ×1, 22.57, +27.6, left the framework
Na Na Cu Cu Na Cu Cu Cu Na Cu Cu Cu, ×1, 23.40, +21.8, left the framework
Na Cu Cu Cu Na Cu Cu Cu Cu Na Cu Na, ×1, 23.18, +21.8, left the framework
Cu Cu Na Cu Na Na Cu Cu Na Cu Cu Cu, ×1, 23.43, +26.8, left the framework
Cu Cu Cu Cu Na Cu Cu Na Na Cu Cu Na, ×1, 23.02, +17.8, left the framework
Cu Na Na Na Cu Cu Cu Cu Cu Na Cu Cu, ×1, 23.10, +18.4
Na Na Cu Na Cu Cu Cu Cu Cu Cu Cu Na, ×1, 22.56, +18.4, left the framework
Na Na Cu Cu Na Na Cu Cu Cu Cu Cu Cu, ×1, 22.87, +21.4, left the framework
Na Cu Na Cu Cu Cu Cu Cu Na Na Cu Cu, ×1, 22.91, +19.4, left the framework
Na Cu Na Cu Na Cu Cu Cu Cu Cu Cu Na, ×1, 23.21, +27.2
Cu Na Cu Na Cu Na Cu Cu Na Cu Cu Cu, ×1, 23.37, +26.1, left the framework
Na Cu Na Na Cu Na Cu Cu Cu Cu Cu Cu, ×1, 22.99, +14.0, left the framework
Cu Cu Cu Na Cu Na Cu Cu Cu Na Cu Na, ×1, 22.69, +24.6, left the framework
Na Cu Cu Na Cu Cu Cu Na Cu Cu Cu Na, ×1, 23.41, +27.6, left the framework
Na Na Cu Cu Cu Na Cu Na Cu Cu Cu Cu, ×1, 22.32, +27.3, left the framework
Na Na Na Cu Cu Cu Cu Cu Cu Cu Cu Na, ×1, 22.81, +19.8, left the framework
Cu Na Cu Cu Na Cu Cu Cu Na Cu Cu Na, ×1, 23.21, +20.4, left the framework
Cu Na Cu Cu Cu Na Cu Cu Na Na Cu Cu, ×1, 23.07, +19.2, left the framework
Na Cu Na Na Cu Cu Cu Cu Na Cu Cu Cu, ×1, 22.78, +17.7
Na Cu Na Cu Cu Na Cu Cu Cu Na Cu Cu, ×1, 22.84, +14.2
Cu Cu Na Cu Na Cu Cu Cu Na Cu Cu Na, ×1, 23.66, +27.8, left the framework
Na Na Cu Na Cu Na Cu Cu Cu Cu Cu Cu, ×1, 22.76, +21.1
Cu Na Cu Na Cu Cu Cu Na Cu Na Cu Cu, ×1, 22.39, +19.2, left the framework
Cu Cu Cu Na Cu Cu Cu Na Na Cu Cu Na, ×1, 22.74, +23.4, left the framework
Cu Cu Cu Na Na Cu Cu Na Cu Na Cu Cu, ×1, 23.24, +21.7, left the framework
Cu Cu Na Na Cu Na Cu Cu Na Cu Cu Cu, ×1, 23.29, +19.9, left the framework
Cu Na Na Cu Na Cu Cu Cu Cu Na Cu Cu, ×1, 23.44, +17.0, left the framework
Cu Na Cu Cu Cu Na Cu Na Na Cu Cu Cu, ×1, 23.94, +27.4, left the framework
Na Na Cu Cu Cu Na Cu Cu Cu Na Cu Cu, ×1, 23.14, +22.3, left the framework
Na Cu Cu Na Na Cu Cu Cu Na Cu Cu Cu, ×1, 23.81, +23.5
Na Na Cu Na Cu Cu Cu Cu Na Cu Cu Cu, ×1, 22.83, +18.9
Cu Na Na Na Na Cu Cu Cu Cu Cu Cu Cu, ×1, 22.97, +18.8
Cu Cu Cu Na Cu Na Cu Na Cu Na Cu Cu, ×1, 22.55, +24.8
Cu Na Na Cu Cu Na Cu Cu Cu Na Cu Cu, ×1, 22.98, +21.1, left the framework
Cu Na Cu Cu Na Cu Cu Na Na Cu Cu Cu, ×1, 23.16, +20.3, left the framework
Na Na Na Cu Cu Cu Cu Na Cu Cu Cu Cu, ×1, 22.74, +21.2
Cu Na Cu Cu Cu Cu Cu Na Cu Na Cu Na, ×1, 22.30, +28.1, left the framework
Cu Cu Na Cu Na Na Cu Cu Cu Na Cu Cu, ×1, 23.63, +25.6, left the framework
Na Cu Cu Cu Cu Na Cu Cu Na Na Cu Cu, ×1, 23.50, +25.2, left the framework
Na Na Cu Na Cu Cu Na Cu Cu Cu Cu Cu, ×1, 23.25, +27.3
Na Na Cu Na Na Cu Cu Cu Cu Cu Cu Cu, ×1, 22.90, +18.8
Cu Na Na Na Cu Cu Cu Cu Na Cu Cu Cu, ×1, 22.86, +18.5
Cu Na Cu Na Cu Cu Cu Na Cu Cu Cu Na, ×1, 22.29, +18.5, left the framework
Cu Na Na Na Cu Na Cu Cu Cu Cu Cu Cu, ×1, 22.78, +22.3, left the framework
Cu Na Na Cu Na Cu Cu Cu Cu Cu Cu Na, ×1, 24.06, +26.8, left the framework
Na Na Cu Cu Na Cu Cu Cu Cu Na Cu Cu, ×1, 23.56, +27.9
Cu Na Cu Cu Na Na Cu Na Cu Cu Cu Cu, ×1, 23.42, +25.5, left the framework
Na Cu Cu Na Cu Na Cu Cu Na Cu Cu Cu, ×1, 23.21, +26.9, left the framework
Cu Na Cu Cu Cu Na Na Cu Cu Na Cu Cu, ×1, 23.36, +25.8, left the framework
Na Cu Na Na Na Cu Cu Cu Cu Cu Cu Cu, ×1, 23.11, +18.6
Na Cu Cu Na Cu Cu Cu Na Cu Cu Na Cu, ×1, 23.36, +27.5, left the framework
Cu Na Cu Cu Na Na Cu Cu Cu Na Cu Cu, ×1, 23.07, +21.0, left the framework
Cu Na Cu Na Na Cu Cu Cu Na Cu Cu Cu, ×1, 22.82, +17.0, left the framework
Na Na Na Na Cu Cu Cu Cu Cu Cu Cu Cu, ×1, 22.80, +2.7
Cu Na Cu Na Na Na Cu Cu Cu Cu Cu Cu, ×1, 22.89, +23.8, left the framework
Na Cu Na Cu Na Cu Cu Cu Cu Na Cu Cu, ×1, 22.79, +21.1
Cu Na Cu Cu Na Cu Cu Cu Na Na Cu Cu, ×1, 23.52, +21.2, left the framework
Na Na Na Cu Cu Cu Cu Cu Cu Na Cu Cu, ×1, 22.96, +15.1, left the framework
Cu Cu Na Na Cu Cu Cu Na Cu Cu Cu Na, ×1, 22.20, +22.5, left the framework

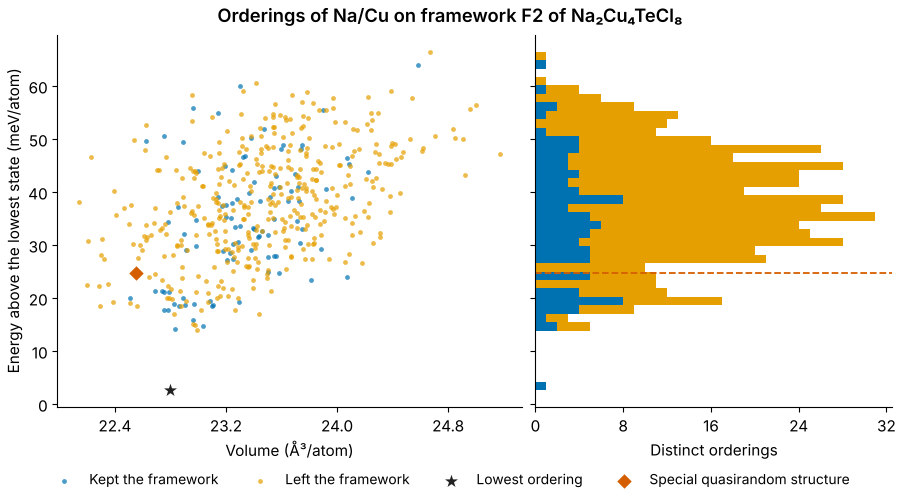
The 495 distinct orderings of Na/Cu in the 30-atom cell of framework F2 lie from +2.7 to +66.5 meV/atom once relaxed. The special quasirandom structure lies at +24.8. The mean over all arrangements is +37.4. In 398 the atoms left the framework.
